# Growing a film: the amorphous limit and substrates: Cs2SrRhCl7, polymorph S1

The nominal charges in Cs2SrRhCl7 are Cs +1, Sr +2, Rh +3 and Cl -1.

Five copies of S1, of 110 atoms each, were melted in the learned potential at 3200 K, which is superheated and no melting point, and held there for 8 ps. Each liquid was relaxed as it stood, and also cooled from 2400 to 640 K at 55 K/ps and then relaxed.

To melt it, the crystal was expanded and heated in steps. The slowest element's mean square displacement in each step, as the median of the five, and then in each held liquid over its second half:
```
1200 K  0.32 Å²
1600 K  0.55 Å²
2000 K  1.11 Å²
2500 K  3.23 Å²
3200 K  14.20 Å²
in the liquids: 24.1 15.7 25.3 33.5 23.3 Å²
```

Energies in meV/atom at 0 K. Strongest Bragg peak (S1 has 0.96; above 0.5 not counted as a glass). Share of the nominal anions bonded to another one.
```
melt  quench   E - E(S1)  V/V(S1)  Bragg peak  paired anions
   1  at once     +236.9     1.10        0.13           0.11
   2  at once     +212.2     1.12        0.12           0.09
   3  at once     +215.6     1.09        0.12           0.10
   4  at once     +241.4     1.08        0.15           0.14
   5  at once     +216.3     1.13        0.12           0.10
   1  cooled       +89.9     1.09        0.30           0.00
   2  cooled      +106.0     1.15        0.13           0.00
   3  cooled      +113.8     1.12        0.17           0.00
   4  cooled       +88.1     1.11        0.12           0.00
   5  cooled      +112.5     1.13        0.23           0.00
at once: 5 glasses, lowest +212.2, mean +224.5, standard deviation 13.6
cooled: 5 glasses, lowest +88.1, mean +102.1, standard deviation 12.3
```

The samples are small and were cooled in picoseconds, so a real amorphous film would lie lower, and the limit is an upper bound. The standard deviation is between melts, and leaves out the error of the potential. Only lattices were compared, with nothing calculated of the interface or of reactions at it. Matches in large cells often arise by chance. The glasses have more bonds between anions than the crystal, so they aren't quite the same compound in another arrangement.

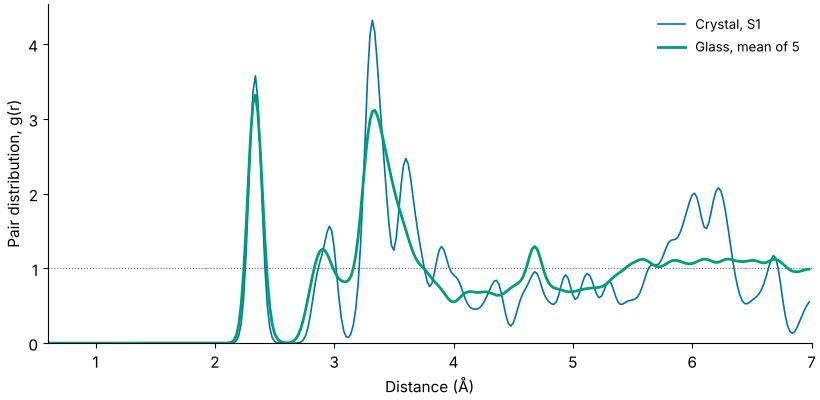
The pair distribution of all atoms in S1 and in the cooled glasses, broadened by 0.05 Å.

Each close polymorph's matches follow. Planes are indexed in the conventional cell on the first line, and a positive strain stretches the film.

```
S1: Cmc2_1, a b c 6.731 26.583 7.251, angles 90.0 90.0 90.0, from DFT, at this ordering's positions with shared sites taken as one
substrate  face        film plane  cells, film:substrate  area (Å²)  film's strains (%)
Si         (1 1 1)     (0 0 1)                       1:7       89.5  +1.19 -1.12
GaP        (1 1 1)     (0 0 1)                       1:7       89.7  +1.28 -1.03
CaF2       (1 1 1)     (0 0 1)                       1:7       88.8  +0.79 -1.51
MgF2       (1 1 0)     (1 3 0)                       1:6      118.1  +0.35 -2.72
substrates that match: 4 of 29
```

```
F1: Pmc2_1, a b c 7.275 13.979 12.873, angles 90.0 90.0 90.0, from DFT, at this ordering's positions with shared sites taken as one
substrate  face        film plane  cells, film:substrate  area (Å²)  film's strains (%)
InP        (1 1 1)     (0 1 0)                       1:6       90.0  -0.90 -3.00
Pt         (1 1 1)     (0 1 0)                      1:14       93.6  +1.03 -1.11
substrates that match: 2 of 29
```

```
S7: C2/m, a b c 27.296 7.277 13.462, angles 90.0 104.5 90.0, from DFT
substrates that match: 0 of 29
```

Those substrates' conventional cells, in Å, as relaxed in r²SCAN+rVV10:
```
Si       Fd-3m     5.434 5.434 5.434
GaP      F-43m     5.439 5.439 5.439
CaF2     Fm-3m     5.413 5.413 5.413
MgF2     P4_2/mnm  4.595 4.595 3.030
InP      F-43m     5.887 5.887 5.887
Pt       Fm-3m     3.929 3.929 3.929
```
